# Thermal expansion and heat capacity: CsRbAgBrF2, polymorph F1

The nominal charges in CsRbAgBrF2 are Cs +1, Rb +1, Ag +1, Br -1 and F -1.

The phonons here are calculated in the learned interatomic potential that was used for the structure search.

A harmonic crystal doesn't expand. A real one does because its frequencies change with strain, so that straining it can lower the phonons' free energy at the cost of some elastic energy. Two routes are taken. The first expands to first order about the static structure, which gives every direction. The second finds the least of the free energy over several volumes, which also gives the bulk modulus against temperature, but it keeps the static shape of the cell at each volume. Neither includes the change of frequency that the phonons' own amplitudes bring.

Polymorph F1's values are those of ordering S1 (Pmmn, 12 atoms) alone. It stands for 97% of the weight at 300 K, which is its own and that of any other orderings that weren't calculated and are assigned to it. It is periodic, so disorder among the sites isn't included.

## Polymorph F1

The ordering (Pmmn, 12 atoms) was taken from DFT and relaxed again in the learned potential, since phonons need a structure at rest in the forces that are used. Its volume went from 24.914 to 24.896 Å³ per atom, a change of −0.1%, and the furthest that an atom moved within the cell was 0.030 Å. The conventional cell is then a = 4.311, b = 6.596 and c = 10.506 Å, with α = 90.0°, β = 90.0° and γ = 90.0°.

The force constants come from moving each of the 12 atoms of the primitive cell by ±0.02 Å along three axes, in a supercell of 240 atoms whose shortest repeat is 18.9 Å. On a mesh of 18×12×8 wave vectors, which avoids Γ, the frequencies reach 9.36 THz and average 3.46 THz. The lowest is 0.10 THz, so none is imaginary.

The mesh's modes are spread as follows, per atom of the crystal. Each mode is divided among the elements by their shares of its kinetic energy.

| Frequency (THz) | All | F | Br | Rb | Ag | Cs |
| --- | --- | --- | --- | --- | --- | --- |
| 0.00 to 0.31 | 0.0027 | 0.0002 | 0.0005 | 0.0005 | 0.0007 | 0.0008 |
| 0.31 to 0.62 | 0.0187 | 0.0015 | 0.0032 | 0.0033 | 0.0052 | 0.0055 |
| 0.62 to 0.94 | 0.0772 | 0.0043 | 0.0174 | 0.0101 | 0.0245 | 0.0209 |
| 0.94 to 1.25 | 0.2368 | 0.0078 | 0.0676 | 0.0176 | 0.0943 | 0.0494 |
| 1.25 to 1.56 | 0.2896 | 0.0091 | 0.0783 | 0.0165 | 0.1118 | 0.0739 |
| 1.56 to 1.87 | 0.2625 | 0.0079 | 0.0421 | 0.0275 | 0.0544 | 0.1307 |
| 1.87 to 2.18 | 0.3273 | 0.0129 | 0.0467 | 0.0731 | 0.0393 | 0.1553 |
| 2.18 to 2.50 | 0.1267 | 0.0067 | 0.0118 | 0.0623 | 0.0147 | 0.0313 |
| 2.50 to 2.81 | 0.0582 | 0.0035 | 0.0028 | 0.0443 | 0.0036 | 0.0040 |
| 2.81 to 3.12 | 0.1905 | 0.0136 | 0.0106 | 0.1365 | 0.0128 | 0.0169 |
| 3.12 to 3.43 | 0.0775 | 0.0055 | 0.0061 | 0.0546 | 0.0065 | 0.0048 |
| 3.43 to 3.74 | 0.0852 | 0.0767 | 0.0004 | 0.0070 | 0.0005 | 0.0006 |
| 3.74 to 4.06 | 0.2315 | 0.1812 | 0.0166 | 0.0189 | 0.0131 | 0.0016 |
| 4.06 to 4.37 | 0.1360 | 0.0613 | 0.0379 | 0.0060 | 0.0300 | 0.0008 |
| 4.37 to 4.68 | 0.1150 | 0.0578 | 0.0274 | 0.0036 | 0.0254 | 0.0008 |
| 4.68 to 4.99 | 0.0969 | 0.0760 | 0.0093 | 0.0040 | 0.0071 | 0.0005 |
| 4.99 to 5.31 | 0.1270 | 0.0567 | 0.0451 | 0.0034 | 0.0214 | 0.0005 |
| 5.31 to 5.62 | 0.1429 | 0.0477 | 0.0706 | 0.0030 | 0.0211 | 0.0005 |
| 5.62 to 5.93 | 0.0461 | 0.0379 | 0.0039 | 0.0025 | 0.0015 | 0.0004 |
| 5.93 to 6.24 | 0.0183 | 0.0165 | 0.0005 | 0.0008 | 0.0002 | 0.0002 |
| 6.55 to 6.87 | 0.0118 | 0.0111 | 0.0000 | 0.0003 | 0.0004 | 0.0000 |
| 6.87 to 7.18 | 0.0507 | 0.0482 | 0.0001 | 0.0007 | 0.0016 | 0.0000 |
| 7.18 to 7.49 | 0.0378 | 0.0358 | 0.0001 | 0.0005 | 0.0012 | 0.0001 |
| 7.49 to 7.80 | 0.0414 | 0.0393 | 0.0001 | 0.0006 | 0.0013 | 0.0001 |
| 7.80 to 8.11 | 0.0165 | 0.0155 | 0.0000 | 0.0003 | 0.0005 | 0.0001 |
| 8.11 to 8.43 | 0.0357 | 0.0337 | 0.0002 | 0.0004 | 0.0013 | 0.0001 |
| 8.43 to 8.74 | 0.0546 | 0.0517 | 0.0002 | 0.0005 | 0.0021 | 0.0001 |
| 8.74 to 9.05 | 0.0550 | 0.0520 | 0.0002 | 0.0006 | 0.0021 | 0.0001 |
| 9.05 to 9.36 | 0.0299 | 0.0280 | 0.0001 | 0.0003 | 0.0013 | 0.0001 |

### Heat capacity and entropy

With x = hν/kT, a mode adds k·x²eˣ/(eˣ − 1)² to the heat capacity, k[x/(eˣ − 1) − ln(1 − e⁻ˣ)] to the entropy, and hν/2 + kT ln(1 − e⁻ˣ) to the free energy. These are averaged over the mesh, and given per atom. The mean square frequency is 16.68 THz², which corresponds to a Debye temperature of (h/k)·√(5⟨ν²⟩/3) = 253 K.

| T (K) | Free energy (meV) | Energy (meV) | Entropy (k) | Cv (k) | Cv (J/(g K)) |
| --- | --- | --- | --- | --- | --- |
| 0 | 21.49 | 21.49 | 0.0000 | 0.0000 | 0.0000 |
| 30 | 21.09 | 22.37 | 0.4960 | 0.9114 | 0.1024 |
| 40 | 20.53 | 23.31 | 0.8065 | 1.2523 | 0.1407 |
| 50 | 19.70 | 24.51 | 1.1171 | 1.5336 | 0.1723 |
| 75 | 16.50 | 28.40 | 1.8418 | 2.0326 | 0.2283 |
| 100 | 11.83 | 33.13 | 2.4715 | 2.3348 | 0.2622 |
| 125 | 5.91 | 38.38 | 3.0143 | 2.5230 | 0.2834 |
| 150 | −1.10 | 43.96 | 3.4858 | 2.6450 | 0.2971 |
| 200 | −17.87 | 55.69 | 4.2682 | 2.7846 | 0.3128 |
| 250 | −37.66 | 67.86 | 4.8981 | 2.8568 | 0.3209 |
| 300 | −59.93 | 80.26 | 5.4230 | 2.8984 | 0.3255 |
| 350 | −84.29 | 92.81 | 5.8718 | 2.9243 | 0.3285 |
| 400 | −110.45 | 105.45 | 6.2635 | 2.9415 | 0.3304 |
| 450 | −138.20 | 118.15 | 6.6107 | 2.9535 | 0.3317 |
| 500 | −167.37 | 130.90 | 6.9224 | 2.9621 | 0.3327 |
| 600 | −229.42 | 156.48 | 7.4635 | 2.9735 | 0.3340 |
| 700 | −295.76 | 182.13 | 7.9224 | 2.9804 | 0.3348 |
| 800 | −365.79 | 207.83 | 8.3207 | 2.9849 | 0.3353 |
| 900 | −439.03 | 233.57 | 8.6725 | 2.9880 | 0.3356 |
| 1000 | −515.15 | 259.33 | 8.9874 | 2.9902 | 0.3359 |

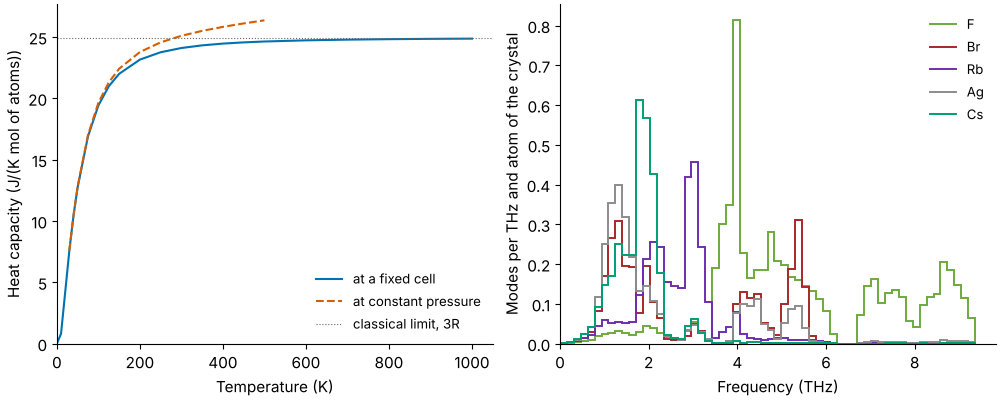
The lattice's heat capacity in F1 (left), and the density of the phonons from which it comes, divided among the elements by their shares of each mode's kinetic energy (right). The curve at constant pressure ends before the strain from warming passes 1.7% in the mean or 3% in one direction.

### Stiffness

The cell was strained by ±0.6% in each of the six Voigt directions, with shears as engineering strains, and its atoms were relaxed each time. x, y and z are the Cartesian axes in which the conventional cell's unit vectors are a = (1.000, 0.000, 0.000), b = (0.000, 1.000, 0.000), c = (0.000, 0.000, 1.000). Stresses are in GPa, and positive in tension.

| Strain | xx | yy | zz | yz | xz | xy | Energy (meV/atom) | Largest shift (Å) |
| --- | --- | --- | --- | --- | --- | --- | --- | --- |
| +xx | 0.294 | 0.076 | 0.173 | 0.000 | 0.000 | 0.000 | 0.138 | 0.010 |
| −xx | −0.299 | −0.080 | −0.182 | 0.000 | 0.000 | 0.000 | 0.139 | 0.010 |
| +yy | 0.077 | 0.230 | 0.067 | 0.000 | 0.000 | 0.000 | 0.108 | 0.007 |
| −yy | −0.079 | −0.236 | −0.069 | 0.000 | 0.000 | 0.000 | 0.109 | 0.007 |
| +zz | 0.174 | 0.067 | 0.205 | 0.000 | 0.000 | 0.000 | 0.096 | 0.011 |
| −zz | −0.181 | −0.069 | −0.209 | 0.000 | 0.000 | 0.000 | 0.097 | 0.011 |
| +yz | 0.002 | 0.000 | 0.002 | 0.038 | 0.000 | 0.000 | 0.018 | 0.019 |
| −yz | 0.002 | 0.000 | 0.002 | −0.038 | 0.000 | 0.000 | 0.018 | 0.019 |
| +xz | 0.000 | 0.000 | −0.001 | 0.000 | 0.099 | 0.000 | 0.046 | 0.006 |
| −xz | 0.000 | 0.000 | −0.001 | 0.000 | −0.099 | 0.000 | 0.046 | 0.006 |
| +xy | 0.000 | 0.000 | −0.001 | 0.000 | 0.000 | 0.053 | 0.024 | 0.003 |
| −xy | 0.000 | 0.000 | −0.001 | 0.000 | 0.000 | −0.053 | 0.025 | 0.003 |

Each column of the stiffness is the difference between two such stresses over 0.012. So C₁₁ = (0.294 − (−0.299))/0.012 = 49.4 GPa. Making the matrix symmetric and giving it the relaxed structure's symmetry changes no entry by more than 0.1 GPa.

| C (GPa) | xx | yy | zz | yz | xz | xy |
| --- | --- | --- | --- | --- | --- | --- |
| xx | 49.4 | 13.0 | 29.6 | 0.0 | 0.0 | 0.0 |
| yy | 13.0 | 38.8 | 11.4 | 0.0 | 0.0 | 0.0 |
| zz | 29.6 | 11.4 | 34.5 | 0.0 | 0.0 | 0.0 |
| yz | 0.0 | 0.0 | 0.0 | 6.3 | 0.0 | 0.0 |
| xz | 0.0 | 0.0 | 0.0 | 0.0 | 16.5 | 0.0 |
| xy | 0.0 | 0.0 | 0.0 | 0.0 | 0.0 | 8.8 |

Its least eigenvalue is 6.3 GPa, so it resists every strain. Its inverse is the compliance S, and one over the sum of S's upper left nine entries is the static bulk modulus under even pressure, 23.8 GPa.

### Grüneisen parameters

The force constants were calculated again in each of the twelve strained cells. A mode with eigenvector e and angular frequency ω then has γᵢ = −⟨e|∂D/∂εᵢ|e⟩/(2ω²) = −∂ln ω/∂εᵢ, where D is the dynamical matrix, and its volume parameter is the mean of γ along x, y and z. The optical modes at Γ are these. Each tensor is given the relaxed structure's symmetry, since a supercell can have less. Modes within 0.005 THz share their mean. No separate long-range electric term is added to the phonons, so the splitting of longitudinal from transverse optical modes is missing at Γ and rough near it.

| Mode | THz | Mostly | γ xx | γ yy | γ zz | γ volume |
| --- | --- | --- | --- | --- | --- | --- |
| 4 | 1.01 | Ag 55% | −0.64 | 2.55 | −0.29 | 0.54 |
| 5 | 1.12 | Br 73% | −8.76 | 4.28 | −8.06 | −4.18 |
| 6 | 1.26 | Ag 55% | −0.05 | 0.89 | 0.10 | 0.31 |
| 7 | 1.39 | Cs 85% | 3.13 | 1.34 | 4.30 | 2.92 |
| 8 | 1.57 | Ag 40% | 1.37 | 0.50 | 2.68 | 1.52 |
| 9 | 1.58 | Br 36% | −1.11 | 1.88 | −1.71 | −0.32 |
| 10 | 1.65 | Cs 59% | 0.51 | 1.88 | 0.23 | 0.88 |
| 11 | 1.77 | Rb 53% | 3.70 | 2.12 | 3.69 | 3.17 |
| 12 | 1.87 | Rb 55% | 0.79 | 1.75 | 1.75 | 1.43 |
| 13 | 2.06 | Cs 35% | 3.16 | 0.83 | 3.25 | 2.41 |
| 14 | 2.12 | Cs 67% | 2.86 | 1.39 | 2.72 | 2.32 |
| 15 | 2.13 | Rb 75% | 0.58 | 0.66 | 1.34 | 0.86 |
| 16 | 2.14 | Br 60% | −0.29 | 3.94 | −0.88 | 0.92 |
| 17 | 2.24 | Cs 68% | 0.27 | 3.01 | 0.16 | 1.14 |
| 18 | 2.91 | Rb 94% | 1.18 | 0.97 | 1.72 | 1.29 |
| 19 | 3.00 | Rb 59% | 1.84 | 0.99 | 1.63 | 1.49 |
| 20 | 3.15 | Rb 44% | 2.03 | 1.17 | 1.84 | 1.68 |
| 21 | 3.51 | F 85% | 4.94 | 2.60 | 2.22 | 3.26 |
| 22 | 3.61 | F 100% | 4.92 | 3.07 | 3.48 | 3.82 |
| 23 | 3.68 | F 58% | 4.33 | 2.53 | 1.93 | 2.93 |
| 24 | 3.91 | F 100% | 4.17 | 2.58 | 3.27 | 3.34 |
| 25 | 3.98 | F 69% | 4.33 | 2.91 | 2.79 | 3.34 |
| 26 | 4.00 | F 74% | 4.35 | 3.03 | 3.04 | 3.47 |
| 27 | 4.04 | Br 60% | 2.94 | 0.54 | 0.86 | 1.45 |
| 28 | 4.25 | Ag 47% | 2.52 | 0.87 | 0.95 | 1.44 |
| 29 | 5.09 | Br 58% | 1.11 | 0.50 | 2.16 | 1.26 |
| 30 | 5.17 | Br 61% | 1.19 | 0.71 | 2.26 | 1.39 |
| 31 | 5.76 | F 87% | 1.81 | 1.75 | 0.78 | 1.45 |
| 32 | 6.14 | F 97% | 1.83 | 2.00 | 0.61 | 1.48 |
| 33 | 6.80 | F 93% | 0.99 | 0.79 | 1.41 | 1.06 |
| 34 | 7.02 | F 96% | 0.91 | 0.62 | 1.30 | 0.95 |
| 35 | 9.05 | F 95% | 0.64 | 0.80 | 0.79 | 0.75 |
| 36 | 9.30 | F 93% | 0.58 | 0.89 | 0.51 | 0.66 |

Over the whole mesh, with the branches numbered by frequency at each wave vector:

| Branch | Range (THz) | Mean γ | Its standard deviation | Heat capacity at 300 K (k) | Mostly |
| --- | --- | --- | --- | --- | --- |
| 1 | 0.10 to 1.14 | −0.32 | 0.84 | 0.996 | Ag 35% |
| 2 | 0.18 to 1.16 | 0.05 | 0.59 | 0.998 | Ag 37% |
| 3 | 0.29 to 1.32 | 0.52 | 0.51 | 0.997 | Ag 34% |
| 4 | 0.86 to 1.35 | 0.27 | 0.55 | 0.997 | Ag 36% |
| 5 | 1.05 to 1.55 | −0.24 | 1.11 | 0.996 | Ag 43% |
| 6 | 1.15 to 1.55 | 0.16 | 0.84 | 0.996 | Ag 46% |
| 7 | 1.27 to 1.63 | 0.79 | 0.82 | 0.995 | Ag 33% |
| 8 | 1.36 to 1.70 | 0.80 | 0.62 | 0.995 | Ag 40% |
| 9 | 1.49 to 1.90 | 1.62 | 0.75 | 0.994 | Cs 60% |
| 10 | 1.57 to 1.94 | 1.58 | 0.56 | 0.993 | Cs 56% |
| 11 | 1.71 to 2.01 | 1.59 | 0.48 | 0.993 | Cs 59% |
| 12 | 1.77 to 2.08 | 1.67 | 0.51 | 0.992 | Cs 47% |
| 13 | 1.84 to 2.23 | 1.69 | 0.53 | 0.991 | Cs 51% |
| 14 | 1.89 to 2.25 | 1.78 | 0.51 | 0.991 | Cs 50% |
| 15 | 1.90 to 2.50 | 1.30 | 0.34 | 0.990 | Rb 52% |
| 16 | 2.01 to 2.71 | 1.43 | 0.28 | 0.988 | Rb 54% |
| 17 | 2.22 to 2.97 | 1.51 | 0.24 | 0.985 | Rb 63% |
| 18 | 2.75 to 3.02 | 1.35 | 0.13 | 0.982 | Rb 76% |
| 19 | 2.94 to 3.31 | 1.36 | 0.19 | 0.980 | Rb 69% |
| 20 | 2.99 to 3.33 | 1.33 | 0.11 | 0.979 | Rb 69% |
| 21 | 3.41 to 4.02 | 3.21 | 0.32 | 0.971 | F 90% |
| 22 | 3.50 to 4.05 | 3.07 | 0.28 | 0.970 | F 87% |
| 23 | 3.69 to 4.31 | 3.04 | 0.30 | 0.967 | F 81% |
| 24 | 3.87 to 4.35 | 2.86 | 0.30 | 0.966 | F 79% |
| 25 | 3.93 to 4.48 | 2.08 | 0.41 | 0.963 | F 41% |
| 26 | 4.01 to 4.58 | 1.82 | 0.33 | 0.961 | Br 38% |
| 27 | 4.07 to 4.89 | 1.98 | 0.17 | 0.956 | F 65% |
| 28 | 4.27 to 5.16 | 1.90 | 0.16 | 0.952 | F 72% |
| 29 | 4.84 to 5.45 | 1.53 | 0.25 | 0.945 | F 47% |
| 30 | 4.95 to 5.48 | 1.47 | 0.21 | 0.943 | Br 46% |
| 31 | 5.16 to 6.10 | 1.40 | 0.15 | 0.937 | F 49% |
| 32 | 5.22 to 6.20 | 1.43 | 0.15 | 0.934 | F 60% |
| 33 | 6.74 to 8.16 | 0.91 | 0.09 | 0.893 | F 95% |
| 34 | 6.82 to 8.37 | 0.91 | 0.07 | 0.889 | F 94% |
| 35 | 8.20 to 9.21 | 0.77 | 0.06 | 0.853 | F 95% |
| 36 | 8.22 to 9.36 | 0.77 | 0.05 | 0.850 | F 94% |

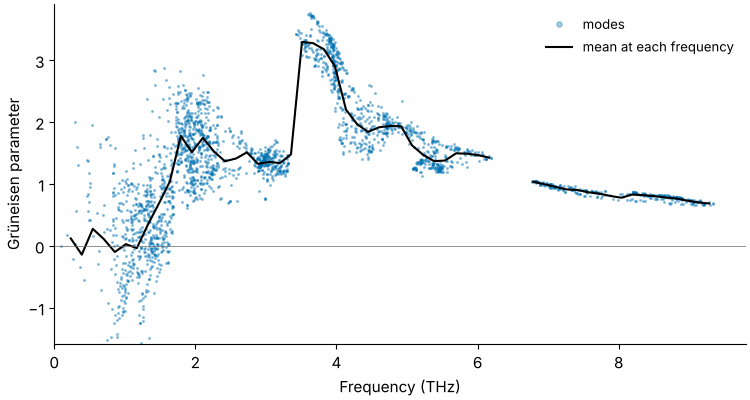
The volume Grüneisen parameters of 2,500 modes of F1 picked at random from the mesh, of which 12 lie outside the plot. A positive one softens as the crystal swells. Modes with a negative one hold 7.9% of the heat capacity at 300 K.

### Expansion to first order

Warming at a fixed cell builds up a thermal pressure, positive in compression, whose slope with temperature is Σ c·γᵢ/V over the modes, where c is a mode's heat capacity. Letting the cell yield turns that into α = S·Σ c·γ/V. At 300 K, Cv = 2.8984 k per atom and V = 24.896 Å³ per atom, so Cv/V = 1.6074 MPa/K.

| Direction | γ, weighted by heat capacity | Thermal pressure's slope (MPa/K) | α (10⁻⁶/K) |
| --- | --- | --- | --- |
| xx | 1.388 | 2.232 | 22.60 |
| yy | 1.635 | 2.629 | 56.35 |
| zz | 1.092 | 1.755 | 12.92 |
| yz | 0.000 | 0.000 | 0.00 |
| xz | 0.000 | 0.000 | 0.00 |
| xy | 0.000 | 0.000 | 0.00 |

The first three add up to a volume coefficient of 91.9×10⁻⁶/K, and the shears are engineering strains. The tensor's principal values are 12.9, 22.6, 56.4×10⁻⁶/K. Zero-point motion alone swells the static cell by 0.82% in volume. The heat capacity at constant pressure adds T·V·α·C·α, which is 0.1197 k per atom at 300 K.

| T (K) | γ = αBV/Cv | α along a (10⁻⁶/K) | along b | along c | α volume | Volume over the static one (%) | Cp (J/(K mol of atoms)) |
| --- | --- | --- | --- | --- | --- | --- | --- |
| 30 | 1.047 | −2.43 | 23.52 | 1.17 | 22.27 | 0.837 | 7.587 |
| 40 | 1.169 | 0.55 | 30.58 | 3.01 | 34.14 | 0.865 | 10.436 |
| 50 | 1.243 | 4.19 | 35.84 | 4.43 | 44.46 | 0.905 | 12.796 |
| 75 | 1.325 | 11.61 | 44.18 | 7.01 | 62.80 | 1.041 | 17.023 |
| 100 | 1.349 | 15.92 | 48.72 | 8.82 | 73.45 | 1.212 | 19.631 |
| 125 | 1.356 | 18.37 | 51.37 | 10.08 | 79.83 | 1.405 | 21.296 |
| 150 | 1.359 | 19.84 | 53.04 | 10.96 | 83.84 | 1.610 | 22.410 |
| 200 | 1.360 | 21.41 | 54.88 | 12.02 | 88.32 | 2.041 | 23.768 |
| 250 | 1.359 | 22.18 | 55.82 | 12.59 | 90.59 | 2.489 | 24.560 |
| 300 | 1.359 | 22.60 | 56.35 | 12.92 | 91.88 | 2.946 | 25.093 |
| 350 | 1.359 | 22.86 | 56.68 | 13.13 | 92.68 | 3.407 | 25.494 |
| 400 | 1.358 | 23.03 | 56.90 | 13.27 | 93.21 | 3.872 | 25.820 |
| 450 | 1.358 | 23.15 | 57.05 | 13.37 | 93.58 | 4.339 | 26.102 |
| 500 | 1.358 | 23.23 | 57.16 | 13.44 | 93.84 | 4.808 | 26.354 |

Under 30 K the mesh is too coarse for the few modes that count. By 600 K the strain from warming has passed 1.7% in the mean or 3% in one direction, and a theory of first order gives no value.

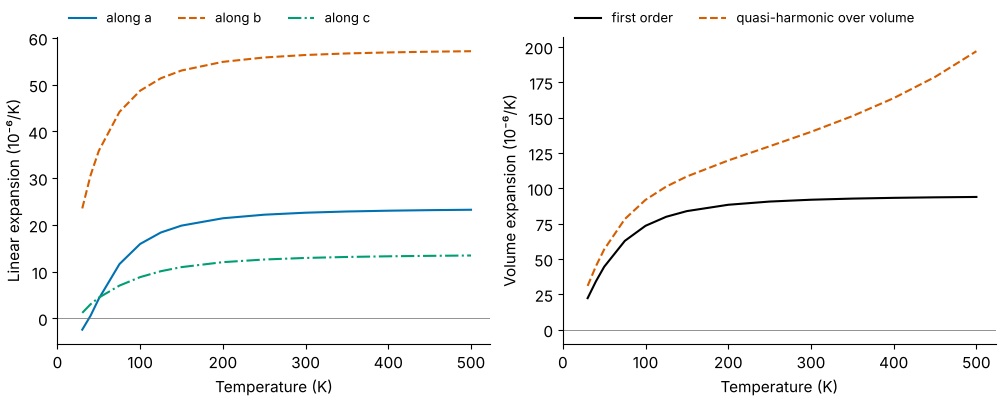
The coefficients of thermal expansion of F1, along the conventional cell's axes to first order (left) and of its volume (right). The first-order curves end before the strain from warming passes 1.7% in the mean or 3% in one direction. The quasi-harmonic curve ends where its least free energy leaves the volumes in the fit, or at 1,000 K.

### The quasi-harmonic approximation over volume

At each of these volumes the cell's shape and the atoms were relaxed in the static potential, and the phonons were calculated again. Energies are in meV per atom, the static one being measured from the static minimum.

| Change (%) | Volume (Å³/atom) | Static energy | Static pressure (GPa) | Lowest mode (THz) | Mean (THz) | Phonons' free energy at 0 K | 300 K | 600 K | 900 K | In the fit |
| --- | --- | --- | --- | --- | --- | --- | --- | --- | --- | --- |
| −3.5 | 24.024 | 2.41 | 0.916 | 0.10 | 3.647 | 22.62 | −55.83 | −221.42 | −427.09 | yes |
| −2.0 | 24.398 | 0.76 | 0.501 | 0.10 | 3.566 | 22.12 | −57.62 | −224.92 | −432.33 | yes |
| −1.0 | 24.647 | 0.19 | 0.243 | 0.10 | 3.514 | 21.80 | −58.82 | −227.25 | −435.79 | yes |
| 0.0 | 24.896 | 0.00 | 0.000 | 0.10 | 3.464 | 21.49 | −59.93 | −229.42 | −439.03 | yes |
| 1.0 | 25.145 | 0.18 | −0.232 | 0.10 | 3.415 | 21.19 | −61.07 | −231.64 | −442.36 | yes |
| 2.0 | 25.394 | 0.71 | −0.451 | 0.10 | 3.366 | 20.88 | −62.27 | −233.99 | −445.87 | yes |
| 3.5 | 25.767 | 2.13 | −0.756 | 0.09 | 3.294 | 20.43 | −64.10 | −237.59 | −451.23 | yes |
| 5.0 | 26.140 | 4.21 | −1.031 | 0.09 | 3.220 | 19.97 | −66.13 | −241.57 | −457.19 | yes |
| 7.0 | 26.638 | 7.93 | −1.355 | 0.08 | 3.129 | 19.41 | −68.68 | −246.59 | −464.69 | yes |
| 9.5 | 27.261 | 13.88 | −1.696 | 0.07 | 3.022 | 18.74 | −71.98 | −253.08 | −474.41 | yes |

The static energy is fitted by a third-order Birch–Murnaghan curve, which gives the calculated pressures within 0.02 GPa, and the phonons' free energy by a parabola, which misses it at 300 K by at most 0.080 meV per atom. Their sum F is least at the equilibrium volume. There B = V·∂²F/∂V², α = (∂s/∂V)/B with s the entropy, and Cp = Cv + T·V·B·α².

| T (K) | Volume (Å³/atom) | B (GPa) | α volume (10⁻⁶/K) | The same to first order | Cp (J/(K mol of atoms)) |
| --- | --- | --- | --- | --- | --- |
| 0 | 25.1045 | 23.1 | 0.0 | 0.0 | 0.000 |
| 50 | 25.1352 | 22.8 | 56.7 | 44.5 | 12.979 |
| 75 | 25.1781 | 22.4 | 78.2 | 62.8 | 17.229 |
| 100 | 25.2315 | 22.0 | 91.8 | 73.5 | 19.852 |
| 125 | 25.2930 | 21.6 | 101.2 | 79.8 | 21.540 |
| 150 | 25.3594 | 21.1 | 108.3 | 83.8 | 22.687 |
| 200 | 25.5042 | 20.2 | 119.6 | 88.3 | 24.145 |
| 250 | 25.6644 | 19.3 | 129.7 | 90.6 | 25.093 |
| 300 | 25.8376 | 18.3 | 139.9 | 91.9 | 25.844 |
| 350 | 26.0261 | 17.3 | 151.0 | 92.7 | 26.541 |
| 400 | 26.2316 | 16.2 | 163.7 | 93.2 | 27.264 |
| 450 | 26.4565 | 15.1 | 178.7 | 93.6 | 28.072 |
| 500 | 26.7057 | 14.0 | 196.9 | 93.8 | 29.033 |

By 600 K the least free energy has left the volumes in the fit, and no value is given.

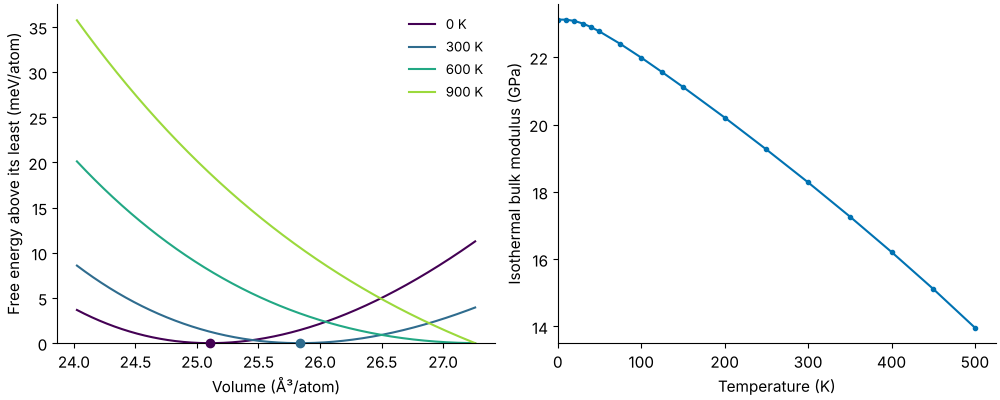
The fitted quasi-harmonic free energy of F1 against volume, each curve measured from its own lowest value, with a dot on each minimum that lies inside the range (left). The bulk modulus is the curvature at the minimum (right).

### Error bars

The first-order calculation was repeated with a supercell of 96 atoms, a mesh of 12×8×6 and strains of ±1.0%. Its lowest mode is 0.17 THz. At 300 K the two runs give the following.

| Run | α along a (10⁻⁶/K) | along b | along c | α volume | γ = αBV/Cv | Static B (GPa) | Cp (J/(K mol of atoms)) | Entropy (J/(K mol of atoms)) |
| --- | --- | --- | --- | --- | --- | --- | --- | --- |
| Main | 22.60 | 56.35 | 12.92 | 91.88 | 1.36 | 23.77 | 25.09 | 45.09 |
| Repeated | 21.64 | 58.42 | 15.60 | 95.66 | 1.41 | 23.77 | 25.17 | 45.17 |

The fit over volume was repeated without an outer volume.

| Fit | B (GPa) | α volume (10⁻⁶/K) |
| --- | --- | --- |
| All volumes | 18.28 | 139.86 |
| Without the smallest | 18.10 | 140.88 |
| Without the largest | 18.34 | 139.96 |

The potential was tested against r²SCAN+rVV10 in a cell of 24 atoms of F1, at rest and with every atom moved at random by about 0.06 Å along each axis, one way and then the opposite way. The part of the forces that changes sign is harmonic, and the part that keeps its sign is anharmonic.

| Part | DFT's rms force (eV/Å) | The potential's over DFT's, by least squares | Rms miss |
| --- | --- | --- | --- |
| Harmonic | 0.2463 | 0.99 | 3% |
| Anharmonic | 0.0442 | 1.00 | 6% |

Scaling each set of constants to match DFT gives a further row. The expansion goes as the cubic constants over the square of the harmonic ones, γ as their plain ratio, B as the harmonic ones, and the entropy as −1.5R times their logarithm.

| Value | Source | Arithmetic | Change |
| --- | --- | --- | --- |
| Volume expansion, first order (10⁻⁶/K) | supercell, mesh and strain | 95.66 − 91.88 | 3.78 |
| Volume expansion, first order (10⁻⁶/K) | the two theories | 139.86 − 91.88 | 47.98 |
| Volume expansion, first order (10⁻⁶/K) | the potential against DFT | 91.88 × (0.99²/1.00 − 1) | −1.83 |
| Volume expansion, quasi-harmonic over volume (10⁻⁶/K) | the two theories | 91.88 − 139.86 | −47.98 |
| Volume expansion, quasi-harmonic over volume (10⁻⁶/K) | the fit's range | 140.88 − 139.86 | 1.02 |
| Volume expansion, quasi-harmonic over volume (10⁻⁶/K) | the potential against DFT | 139.86 × (0.99²/1.00 − 1) | −2.78 |
| Grüneisen parameter, αBV/Cv | supercell, mesh and strain | 1.41 − 1.36 | 0.05 |
| Grüneisen parameter, αBV/Cv | the two theories | 47.98 × 0.0148, which is BV/Cv in 10⁶ K | 0.71 |
| Grüneisen parameter, αBV/Cv | the potential against DFT | 1.36 × (0.99/1.00 − 1) | −0.01 |
| Cp (J/(K mol of atoms)) | supercell, mesh and strain | 25.17 − 25.09 | 0.08 |
| Cp (J/(K mol of atoms)) | the expansion's bar | 2 × 48.16/91.88 × 1.00, which is Cp − Cv | 1.05 |
| Vibrational entropy (J/(K mol of atoms)) | supercell, mesh and strain | 45.17 − 45.09 | 0.08 |
| Vibrational entropy (J/(K mol of atoms)) | the potential against DFT | 1.5R × ln 0.99 | −0.13 |
| Static bulk modulus (GPa) | supercell, mesh and strain | 23.77 − 23.77 | 0.00 |
| Static bulk modulus (GPa) | the potential against DFT | 23.77 × (1/0.99 − 1) | 0.24 |
| Bulk modulus, quasi-harmonic over volume (GPa) | the fit's range | 18.10 − 18.28 | −0.18 |
| Bulk modulus, quasi-harmonic over volume (GPa) | the potential against DFT | 18.28 × (1/0.99 − 1) | 0.18 |

A value's bar is the root of the sum of the squares of its changes, and at least one in the last place that is printed.

## The polymorph's values

| At 300 K | Value | Error bar | The bar covers |
| --- | --- | --- | --- |
| Volume expansion, first order (10⁻⁶/K) | 91.9 | ±48.2 | supercell, mesh and strain; the two theories; the potential against DFT |
| Volume expansion, quasi-harmonic over volume (10⁻⁶/K) | 139.9 | ±48.1 | the two theories; the fit's range; the potential against DFT |
| Grüneisen parameter, αBV/Cv | 1.36 | ±0.71 | supercell, mesh and strain; the two theories; the potential against DFT |
| Cp (J/(K mol of atoms)) | 25.09 | ±1.05 | supercell, mesh and strain; the expansion's bar |
| Vibrational entropy (J/(K mol of atoms)) | 45.09 | ±0.15 | supercell, mesh and strain; the potential against DFT |
| Static bulk modulus (GPa) | 23.8 | ±0.2 | supercell, mesh and strain; the potential against DFT |
| Bulk modulus, quasi-harmonic over volume (GPa) | 18.3 | ±0.3 | the fit's range; the potential against DFT |
| Cp (J/(g K)) | 0.339 | ±0.014 | supercell, mesh and strain; the expansion's bar |
| Debye temperature of the hot limit, from the mean square frequency (K) | 253 | not calculated | nothing |

The linear expansion of F1 at 300 K, to first order and in 10⁻⁶/K, is:

| Run | Along a | Along b | Along c | Least principal value | Middle | Greatest |
| --- | --- | --- | --- | --- | --- | --- |
| Main | 22.6 | 56.4 | 12.9 | 12.9 | 22.6 | 56.4 |
| Repeated with other settings | 21.6 | 58.4 | 15.6 | 15.6 | 21.6 | 58.4 |

As a test, six supercells were drawn from the harmonic phonons' own distribution of displacements, with zero-point motion. This is the rms force that the harmonic constants miss in them, as a share of the whole, at the first of 100, 300 and 600 K where it passes 40%. A large share need not shift an element's mean frequency much.

| T (K) | All atoms of F1 | F | Br | Rb | Ag | Cs |
| --- | --- | --- | --- | --- | --- | --- |
| 300 | 45% | 47% | 39% | 45% | 47% | 45% |

No bar covers anharmonicity beyond the quasi-harmonic level or the functional's error. The test against DFT enters only as overall ratios of the forces in a fixed cell, and strains nothing, so the potential's error can be far over these bars, most of all in the bulk modulus. In F1 45% of the rms force at 300 K isn't harmonic, so its values at that temperature and above are rough. No separate long-range electric term is added to the phonons, so the splitting of longitudinal from transverse optical modes is missing at Γ and rough near it. Values above room temperature assume that the phase survives.
